# The statistical mechanics of LuTiFeIrPt

LuTiFeIrPt is treated as an alloy, with no charges. This works out the orderings within each of its polymorphs, which polymorph is lowest at each temperature, and whether it would split into other compounds. These energies come from a learned interatomic potential, not from DFT, and are for static structures at zero pressure. Heights are in meV per atom above the lowest state that the search found. A structure is given by its space group, its conventional cell in Å and degrees, and one atom of each site, with its Wyckoff position and fractional coordinates. Wave vectors and meshes refer to the primitive cell that was calculated, which isn't always the one printed. An atom's neighbours are those within 1.2 times the distance of its nearest, with each distance scaled by the two atoms' covalent radii, and any within the sum of those radii.

## Exchanges

The energy in eV to exchange two atoms and relax, from the cheapest to the dearest exchange tried:
In S1, in a cell of 40 atoms: Ti with Fe, 0.21 to 1.62; Ti with Lu, 0.84 to 0.97; Ti with Ir, 2.33 to 3.03; Ti with Pt, 4.10 to 4.93; Fe with Lu, 1.78 to 3.32; Fe with Ir, 0.26 to 0.80; Fe with Pt, 1.58 to 1.97; Lu with Ir, 3.12 to 3.76; Lu with Pt, 3.88 to 5.38; Ir with Pt, 0.41 to 0.42.
In S50, in a cell of 40 atoms: Ti with Fe, 0.77 to 1.19; Ti with Lu, 0.92 to 1.21; Ti with Ir, 1.37 to 2.50; Ti with Pt, 1.74 to 2.59; Fe with Lu, 3.60 to 4.86; Fe with Ir, 0.10 to 1.52; Fe with Pt, 1.35 to 1.87; Lu with Ir, 2.67 to 5.41; Lu with Pt, 2.66 to 4.39; Ir with Pt, 0.02 to 0.42.
In S200, in a cell of 40 atoms: Ti with Fe, 0.44 to 1.75; Ti with Lu, 0.08 to 1.05; Ti with Ir, 1.72 to 3.09; Ti with Pt, 1.65 to 4.69; Fe with Lu, 1.49 to 3.11; Fe with Ir, -0.10 to 1.53; Fe with Pt, 1.06 to 2.12; Lu with Ir, 1.54 to 4.25; Lu with Pt, 2.45 to 5.51; Ir with Pt, 0.23 to 0.51.

## Framework F1

Framework F1 was taken from state S1. In its cell of 40 atoms, Ti, Fe, Ir and Pt share sites, which gives 99561092450391000 arrangements. With the shared sites taken as alike it has space group I4/mmm, and 8 symmetry operations map the cell on itself. 3087 distinct ones were relaxed. A lattice cluster expansion proposed most of them, by importance sampling, but every energy is the potential's own. In 7 the atoms left the framework as they relaxed.

At 300 K, kT = 0.02585 eV. For F1, the 10 largest terms g exp(−ΔE/kT), with ΔE in eV for the cell of 40 atoms above its lowest ordering, and g the number of arrangements that an ordering stands for:
17.5 × exp(−0.0642/0.02585) = 1.46
14.68 × exp(−0.0621/0.02585) = 1.33
1 × exp(−0.0000/0.02585) = 1
1 × exp(−0.0002/0.02585) = 0.9908
2.179 × exp(−0.0256/0.02585) = 0.8082
18.68 × exp(−0.1012/0.02585) = 0.372
29.26 × exp(−0.1244/0.02585) = 0.2379
26.13 × exp(−0.1244/0.02585) = 0.2128
8.829 × exp(−0.1012/0.02585) = 0.1759
44.54 × exp(−0.1624/0.02585) = 0.08342
The other 3077 orderings add 0.2716.
Z = 6.943, so F = −kT ln Z = -0.0501 eV for the cell, or -1.25 meV/atom. The mean ΔE is 0.0539 eV, so S = ln Z + ⟨ΔE⟩/kT = 1.938 + 2.084 = 4.021 k for the cell, against ln 99561092450391000 = 39.140 k for a random arrangement.

At 900 K, kT = 0.07756 eV. For F1, the 10 largest terms g exp(−ΔE/kT), with ΔE in eV for the cell of 40 atoms above its lowest ordering, and g the number of arrangements that an ordering stands for:
390.9 × exp(−0.2482/0.07756) = 15.92
17.5 × exp(−0.0642/0.07756) = 7.647
14.68 × exp(−0.0621/0.07756) = 6.591
29.26 × exp(−0.1244/0.07756) = 5.884
44.54 × exp(−0.1624/0.07756) = 5.49
26.13 × exp(−0.1244/0.07756) = 5.258
18.68 × exp(−0.1012/0.07756) = 5.063
147.7 × exp(−0.2790/0.07756) = 4.049
1553 × exp(−0.4622/0.07756) = 4.009
30.9 × exp(−0.1612/0.07756) = 3.867
The other 3077 orderings add 164.3.
Z = 228, so F = −kT ln Z = -0.4211 eV for the cell, or -10.53 meV/atom. The mean ΔE is 0.3733 eV, so S = ln Z + ⟨ΔE⟩/kT = 5.430 + 4.813 = 10.242 k for the cell, against ln 99561092450391000 = 39.140 k for a random arrangement.

For F1 against temperature: the mean energy and the free energy of the arrangements (meV/atom above the lowest state, without vibrations), their entropy and heat capacity (k per atom), the lowest ordering's share, and the Warren–Cowley parameters of nearest shared sites (Ti-Fe, Ti-Ir, Ti-Pt, Fe-Ir, Fe-Pt, Ir-Pt), which are negative where unlike neighbours are commoner than by chance. Where the atoms' sizes differ much, that shell can miss the longer bonds, and since the parameters are normalised by the overall composition they can then pass their usual bounds. An ordering's symmetry copies count as arrangements here. A random arrangement's entropy is 0.978 k per atom.
100 K: E 0.0, F -0.2, S 0.025, C 0.024, lowest 48%, α -0.75 -0.79 0.12 -0.76 0.98 0.12; 6.3% rests on samples worth 1 independent ones
200 K: E +0.6, F -0.5, S 0.065, C 0.086, lowest 29%, α -0.59 -0.88 0.21 -0.60 0.85 0.16; 42% rests on samples worth 4 independent ones
300 K: E +1.3, F -1.3, S 0.101, C 0.091, lowest 14%, α -0.46 -0.97 0.31 -0.44 0.70 0.21; 71% rests on samples worth 5 independent ones
450 K: E +2.7, F -2.8, S 0.142, C 0.119, lowest 5.4%, α -0.39 -1.04 0.38 -0.34 0.59 0.25; 87% rests on samples worth 9 independent ones
600 K: E +4.4, F -4.9, S 0.180, C 0.146, lowest 2.2%, α -0.37 -1.05 0.40 -0.32 0.55 0.27; 91% rests on samples worth 19 independent ones
750 K: E +6.5, F -7.5, S 0.217, C 0.188, lowest 1.0%, α -0.38 -1.03 0.40 -0.33 0.54 0.28; 92% rests on samples worth 36 independent ones
900 K: E +9.3, F -10.5, S 0.256, C 0.247, lowest 0.4%, α -0.39 -1.00 0.38 -0.33 0.52 0.29; 94% rests on samples worth 68 independent ones
1050 K: E +12.8, F -14.1, S 0.298, C 0.289, lowest 0.2%, α -0.40 -0.96 0.35 -0.32 0.50 0.32; 95% rests on samples worth 127 independent ones
1200 K: E +16.6, F -18.2, S 0.337, C 0.296, lowest 0.1%, α -0.41 -0.92 0.32 -0.30 0.47 0.35; 97% rests on samples worth 193 independent ones
1500 K: E +23.9, F -27.8, S 0.400, C 0.262, lowest under 0.05%, α -0.43 -0.84 0.25 -0.26 0.40 0.40; 99% rests on samples worth 219 independent ones
1800 K: E +30.3, F -38.7, S 0.445, C 0.235, lowest under 0.05%, α -0.44 -0.78 0.20 -0.23 0.35 0.43; 100% rests on samples worth 223 independent ones

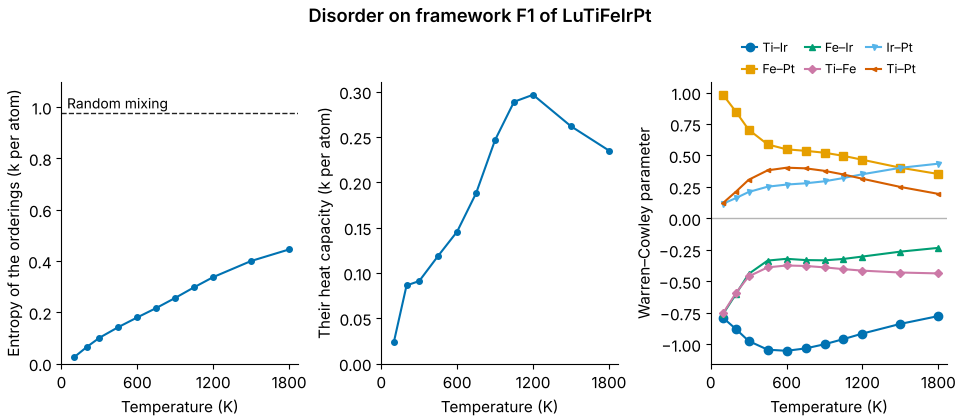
The orderings of framework F1 in equilibrium, without vibrations. Their entropy is 0.101 k per atom at 300 K and 0.256 at 900 K, against 0.978 for random mixing. A negative Warren–Cowley parameter means that unlike neighbours are commoner than by chance.

The lowest ordering of F1:
Immm; a 3.255, b 4.285, c 23.450, α 90.0, β 90.0, γ 90.0
Lu 4j 0.000 0.500 0.799
Ti 4i 0.000 0.000 0.916
Fe 2d 0.000 0.500 0.000
Fe 2b 0.500 0.000 0.000
Ir 4i 0.500 0.500 0.915
Pt 4j 0.000 0.500 0.673
Lu has 15 neighbours at 2.77–3.55 Å; Ti has 14 neighbours at 2.56–3.47 Å; Fe has 8 or 12 neighbours at 2.56–2.91 Å (uncounted ones from 2.93); Ir has 12 neighbours at 2.57–3.16 Å (uncounted ones from 3.25, among them Ir); Pt has 7 neighbours at 2.63–2.97 Å (uncounted ones from 2.97, among them Ir).
Volume 16.36 Å³/atom. Energy 0.0 meV/atom.

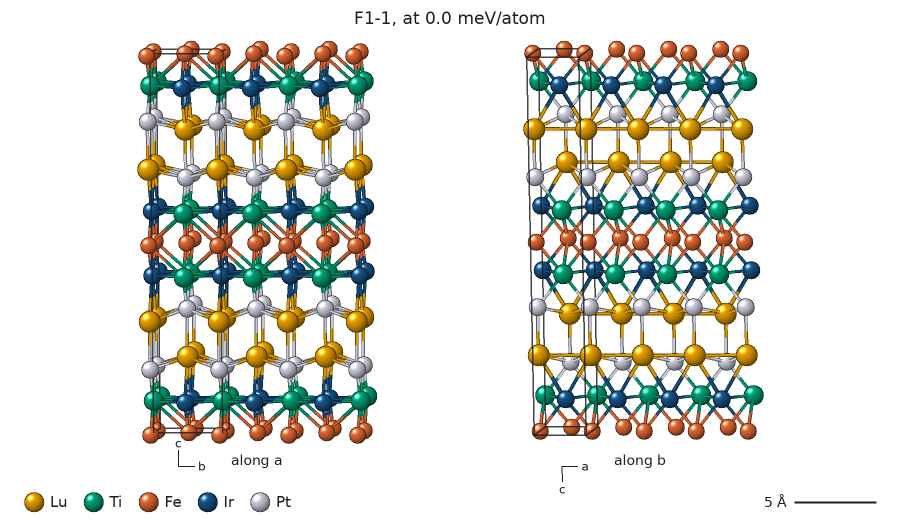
F1-1, at 0.0 meV/atom, seen along a (left) and along b (right), with its conventional cell outlined.

The special quasirandom structure of F1, relaxed:
P1; a 7.862, b 9.022, c 11.113, α 76.2, β 78.8, γ 64.5
Lu 0.175 0.374 0.609
Lu 0.088 0.138 0.378
Lu 0.945 0.821 0.613
Lu 0.841 0.645 0.399
Lu 0.670 0.361 0.617
Lu 0.550 0.150 0.384
Lu 0.452 0.819 0.594
Lu 0.296 0.670 0.390
Ti 0.069 0.081 0.673
Ti 0.756 0.949 0.166
Ti 0.699 0.415 0.305
Ti 0.548 0.068 0.678
Ti 0.780 0.029 0.845
Ti 0.619 0.266 0.005
Ti 0.581 0.718 0.154
Ti 0.226 0.510 0.005
Fe 0.210 0.416 0.303
Fe 0.972 0.460 0.172
Fe 0.340 0.209 0.172
Fe 0.017 0.997 0.995
Fe 0.776 0.576 0.698
Fe 0.466 0.459 0.163
Fe 0.517 0.543 0.845
Fe 0.370 0.757 0.992
Ir 0.281 0.043 0.822
Ir 0.927 0.921 0.356
Ir 0.649 0.795 0.827
Ir 0.865 0.757 0.008
Ir 0.744 0.505 0.009
Ir 0.848 0.205 0.166
Ir 0.488 0.900 0.320
Ir 0.206 0.963 0.175
Pt 0.905 0.286 0.823
Pt 0.125 0.255 0.007
Pt 0.023 0.546 0.828
Pt 0.109 0.707 0.172
Pt 0.407 0.292 0.825
Pt 0.500 0.012 0.012
Pt 0.308 0.585 0.654
Pt 0.154 0.800 0.823
Lu has 11 to 14 neighbours at 2.69–3.81 Å (uncounted ones from 3.22); Ti has 9 to 12 neighbours at 2.44–3.49 Å (uncounted ones from 3.03); Fe has 8 to 12 neighbours at 2.39–3.29 Å (uncounted ones from 2.74); Ir has 6 to 12 neighbours at 2.44–3.24 Å (uncounted ones from 2.73); Pt has 5 to 12 neighbours at 2.52–3.13 Å (uncounted ones from 2.74).
Volume 17.18 Å³/atom. Energy +373.8 meV/atom.

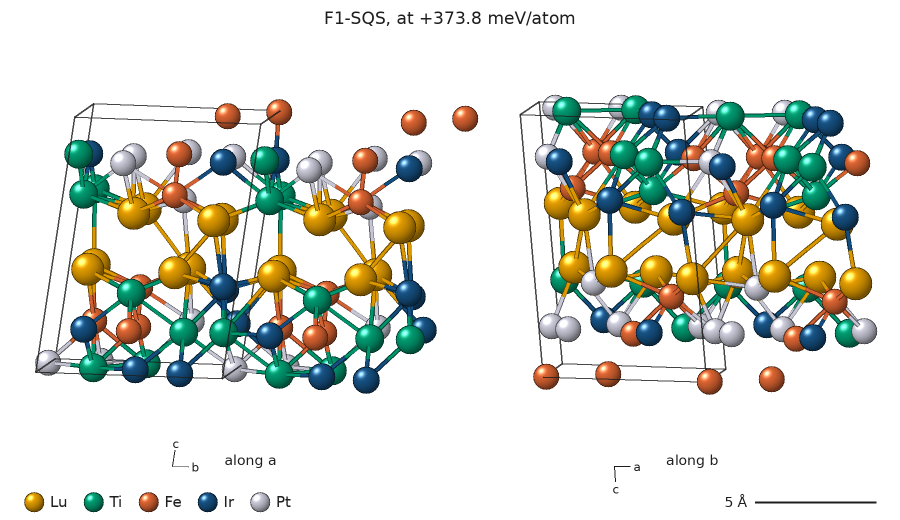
F1-SQS, at +373.8 meV/atom, seen along a (left) and along b (right), with its conventional cell outlined.

## Framework F2

Framework F2 was taken from state S50. In its cell of 40 atoms, Fe, Ir and Pt share sites, which gives 9465511770 arrangements. With the shared sites taken as alike it has space group P-3m1, and 16 symmetry operations map the cell on itself. 1494 distinct ones were relaxed. A lattice cluster expansion proposed most of them, by importance sampling, but every energy is the potential's own.

At 300 K, kT = 0.02585 eV. For F2, the 10 largest terms g exp(−ΔE/kT), with ΔE in eV for the cell of 40 atoms above its lowest ordering, and g the number of arrangements that an ordering stands for:
16 × exp(−0.0026/0.02585) = 14.49
16 × exp(−0.0051/0.02585) = 13.13
16 × exp(−0.0058/0.02585) = 12.76
16 × exp(−0.0086/0.02585) = 11.45
16 × exp(−0.0147/0.02585) = 9.068
8 × exp(−0.0000/0.02585) = 8
16 × exp(−0.0242/0.02585) = 6.265
16 × exp(−0.0252/0.02585) = 6.027
16 × exp(−0.0260/0.02585) = 5.852
16 × exp(−0.0268/0.02585) = 5.665
The other 1484 orderings add 155.8.
Z = 248.5, so F = −kT ln Z = -0.1426 eV for the cell, or -3.56 meV/atom. The mean ΔE is 0.0383 eV, so S = ln Z + ⟨ΔE⟩/kT = 5.515 + 1.482 = 6.998 k for the cell, against ln 9465511770 = 22.971 k for a random arrangement.

At 900 K, kT = 0.07756 eV. For F2, the 10 largest terms g exp(−ΔE/kT), with ΔE in eV for the cell of 40 atoms above its lowest ordering, and g the number of arrangements that an ordering stands for:
200.3 × exp(−0.1468/0.07756) = 30.18
63.77 × exp(−0.0955/0.07756) = 18.62
16 × exp(−0.0026/0.07756) = 15.48
256.4 × exp(−0.2184/0.07756) = 15.34
16 × exp(−0.0051/0.07756) = 14.98
16 × exp(−0.0058/0.07756) = 14.84
16 × exp(−0.0086/0.07756) = 14.31
41.87 × exp(−0.0867/0.07756) = 13.69
56.72 × exp(−0.1111/0.07756) = 13.54
16 × exp(−0.0147/0.07756) = 13.24
The other 1484 orderings add 2073.
Z = 2237, so F = −kT ln Z = -0.5982 eV for the cell, or -14.95 meV/atom. The mean ΔE is 0.2174 eV, so S = ln Z + ⟨ΔE⟩/kT = 7.713 + 2.804 = 10.516 k for the cell, against ln 9465511770 = 22.971 k for a random arrangement.

For F2 against temperature: the mean energy and the free energy of the arrangements (meV/atom above the lowest state, without vibrations), their entropy and heat capacity (k per atom), the lowest ordering's share, and the Warren–Cowley parameters of nearest shared sites (Fe-Ir, Fe-Pt, Ir-Pt), which are negative where unlike neighbours are commoner than by chance. Where the atoms' sizes differ much, that shell can miss the longer bonds, and since the parameters are normalised by the overall composition they can then pass their usual bounds. An ordering's symmetry copies count as arrangements here. A random arrangement's entropy is 0.574 k per atom.
100 K: E +9.7, F +8.6, S 0.129, C 0.040, lowest 14%, α -0.76 -0.24 0.38
200 K: E +10.1, F +7.4, S 0.158, C 0.042, lowest 5.8%, α -0.79 -0.21 0.39; 2.8% rests on samples worth 11 independent ones
300 K: E +10.4, F +5.9, S 0.175, C 0.043, lowest 3.2%, α -0.81 -0.18 0.41; 8.7% rests on samples worth 19 independent ones
450 K: E +11.2, F +3.5, S 0.197, C 0.071, lowest 1.7%, α -0.83 -0.15 0.43; 22% rests on samples worth 46 independent ones
600 K: E +12.3, F +0.8, S 0.221, C 0.096, lowest 1.0%, α -0.81 -0.14 0.44; 39% rests on samples worth 97 independent ones
750 K: E +13.6, F -2.2, S 0.244, C 0.105, lowest 0.6%, α -0.79 -0.12 0.45; 54% rests on samples worth 158 independent ones
900 K: E +14.9, F -5.5, S 0.263, C 0.105, lowest 0.4%, α -0.77 -0.11 0.46; 66% rests on samples worth 212 independent ones
1050 K: E +16.3, F -9.0, S 0.279, C 0.104, lowest 0.2%, α -0.74 -0.11 0.47; 75% rests on samples worth 255 independent ones
1200 K: E +17.6, F -12.7, S 0.293, C 0.104, lowest 0.2%, α -0.71 -0.12 0.48; 81% rests on samples worth 284 independent ones
1500 K: E +20.3, F -20.6, S 0.316, C 0.104, lowest 0.1%, α -0.67 -0.13 0.49; 88% rests on samples worth 314 independent ones
1800 K: E +23.0, F -29.0, S 0.335, C 0.106, lowest under 0.05%, α -0.62 -0.15 0.50; 93% rests on samples worth 314 independent ones

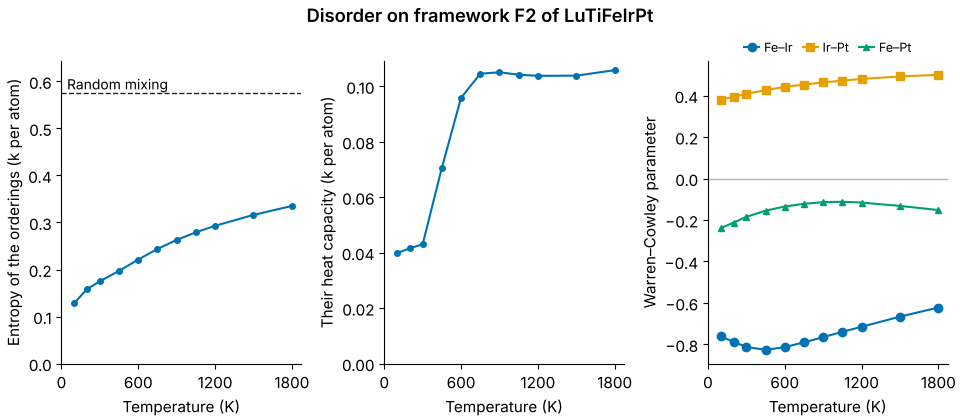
The orderings of framework F2 in equilibrium, without vibrations. Their entropy is 0.175 k per atom at 300 K and 0.263 at 900 K, against 0.574 for random mixing. A negative Warren–Cowley parameter means that unlike neighbours are commoner than by chance.

The lowest ordering of F2:
P-1; a 9.334, b 9.362, c 9.657, α 105.0, β 105.7, γ 116.9
Lu 2i 0.909 0.274 0.918
Lu 2i 0.594 0.232 0.083
Lu 2i 0.895 0.259 0.416
Lu 2i 0.602 0.242 0.582
Ti 2i 0.339 0.170 0.752
Ti 2i 0.168 0.339 0.249
Ti 2i 0.333 0.167 0.248
Ti 2i 0.167 0.337 0.754
Fe 2i 0.512 0.511 0.250
Fe 1e 0.500 0.500 0.000
Fe 1a 0.000 0.000 0.000
Fe 2i 0.011 0.012 0.250
Fe 2i 0.749 0.752 0.500
Ir 2i 0.713 0.438 0.915
Ir 2i 0.251 0.247 0.999
Ir 2i 0.993 0.493 0.249
Ir 1b 0.000 0.000 0.500
Ir 1h 0.500 0.500 0.500
Pt 2i 0.790 0.073 0.086
Pt 2i 0.482 0.982 0.248
Pt 2i 0.262 0.543 0.583
Pt 2i 0.229 0.947 0.412
Lu has 16 neighbours at 2.82–3.67 Å; Ti has 13 or 14 neighbours at 2.62–3.30 Å (uncounted ones from 3.00); Fe has 12 neighbours at 2.36–3.26 Å; Ir has 8 to 12 neighbours at 2.44–3.22 Å (uncounted ones from 3.16); Pt has 8 or 10 neighbours at 2.61–3.12 Å (uncounted ones from 3.13, among them Pt).
Volume 16.23 Å³/atom. Energy +9.5 meV/atom.

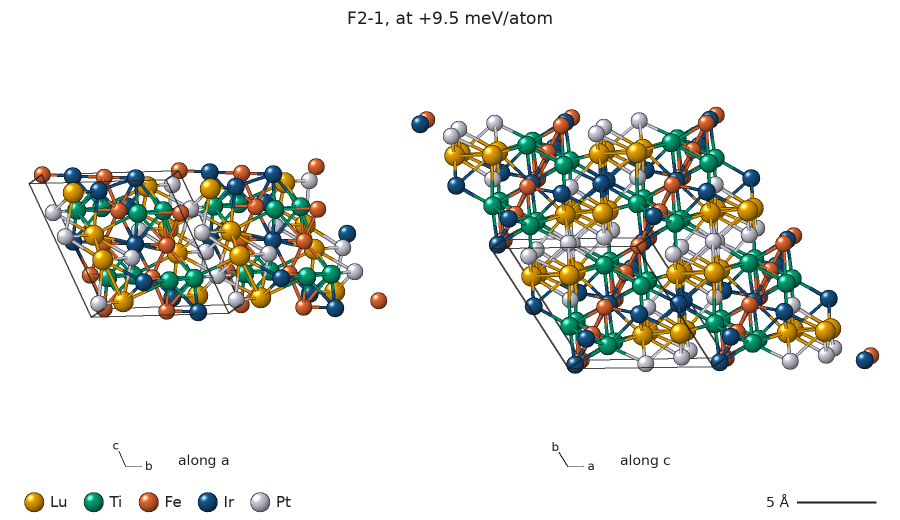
F2-1, at +9.5 meV/atom, seen along a (left) and along c (right), with its conventional cell outlined.

The special quasirandom structure of F2, relaxed:
P1; a 9.184, b 9.251, c 9.967, α 105.0, β 104.8, γ 115.6
Lu 0.612 0.258 0.095
Lu 0.388 0.742 0.897
Lu 0.098 0.738 0.582
Lu 0.896 0.256 0.416
Lu 0.594 0.229 0.579
Lu 0.409 0.767 0.423
Lu 0.091 0.736 0.079
Lu 0.915 0.275 0.927
Ti 0.658 0.837 0.246
Ti 0.339 0.165 0.754
Ti 0.157 0.323 0.750
Ti 0.841 0.676 0.258
Ti 0.671 0.840 0.749
Ti 0.340 0.162 0.249
Ti 0.158 0.332 0.247
Ti 0.837 0.656 0.742
Fe 0.750 0.748 0.989
Fe 0.242 0.964 0.940
Fe 0.758 0.028 0.065
Fe 0.731 0.462 0.909
Fe 0.987 0.987 0.991
Fe 0.486 0.485 0.490
Fe 0.252 0.243 0.486
Fe 0.482 0.983 0.217
Ir 0.237 0.251 0.011
Ir 0.021 0.988 0.756
Ir 0.991 0.486 0.743
Ir 0.740 0.752 0.514
Ir 0.792 0.072 0.609
Ir 0.728 0.446 0.430
Ir 0.992 0.005 0.238
Ir 0.001 0.507 0.254
Pt 0.498 0.493 0.737
Pt 0.508 0.497 0.998
Pt 0.527 0.028 0.784
Pt 0.290 0.582 0.097
Pt 0.507 0.500 0.255
Pt 0.226 0.939 0.402
Pt 0.002 0.005 0.498
Pt 0.255 0.539 0.564
Lu has 15 or 16 neighbours at 2.75–3.93 Å (uncounted ones from 3.32); Ti has 10 to 14 neighbours at 2.52–3.33 Å (uncounted ones from 2.95); Fe has 7 to 12 neighbours at 2.32–3.22 Å (uncounted ones from 2.97); Ir has 8 to 12 neighbours at 2.41–3.41 Å (uncounted ones from 3.13); Pt has 8 to 12 neighbours at 2.42–3.34 Å (uncounted ones from 3.04).
Volume 16.71 Å³/atom. Energy +160.5 meV/atom.

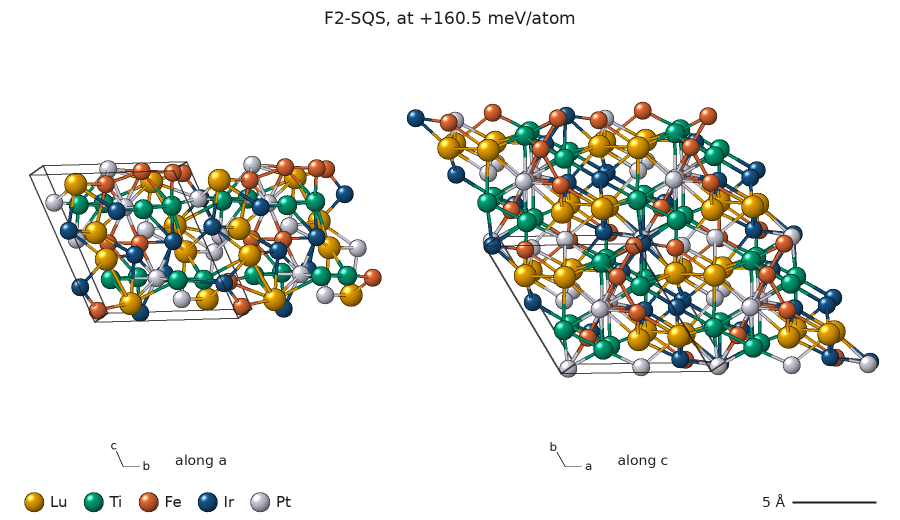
F2-SQS, at +160.5 meV/atom, seen along a (left) and along c (right), with its conventional cell outlined.

## Framework F3

Framework F3 was taken from state S200. In its cell of 40 atoms, Ti and Lu share sites and Fe, Ir and Pt share sites, which gives 121821136479900 arrangements. With the shared sites taken as alike it has space group Cm, and 2 symmetry operations map the cell on itself. 1247 distinct ones were relaxed. A lattice cluster expansion proposed most of them, by importance sampling, but every energy is the potential's own. In 88 the atoms left the framework as they relaxed.

At 300 K, kT = 0.02585 eV. For F3, the 10 largest terms g exp(−ΔE/kT), with ΔE in eV for the cell of 40 atoms above its lowest ordering, and g the number of arrangements that an ordering stands for:
1 × exp(−0.0000/0.02585) = 1
1 × exp(−0.0044/0.02585) = 0.8435
1 × exp(−0.0100/0.02585) = 0.6782
1 × exp(−0.0216/0.02585) = 0.4336
1 × exp(−0.0246/0.02585) = 0.3855
1 × exp(−0.0511/0.02585) = 0.1386
1 × exp(−0.0525/0.02585) = 0.1311
1.853 × exp(−0.0713/0.02585) = 0.1176
1 × exp(−0.0630/0.02585) = 0.08729
1 × exp(−0.1049/0.02585) = 0.01728
The other 1237 orderings add 0.06368.
Z = 3.896, so F = −kT ln Z = -0.0352 eV for the cell, or -0.88 meV/atom. The mean ΔE is 0.0176 eV, so S = ln Z + ⟨ΔE⟩/kT = 1.360 + 0.681 = 2.041 k for the cell, against ln 121821136479900 = 32.434 k for a random arrangement.

At 900 K, kT = 0.07756 eV. For F3, the 10 largest terms g exp(−ΔE/kT), with ΔE in eV for the cell of 40 atoms above its lowest ordering, and g the number of arrangements that an ordering stands for:
1 × exp(−0.0000/0.07756) = 1
1 × exp(−0.0044/0.07756) = 0.9448
1 × exp(−0.0100/0.07756) = 0.8786
1 × exp(−0.0216/0.07756) = 0.7569
1.853 × exp(−0.0713/0.07756) = 0.7391
1 × exp(−0.0246/0.07756) = 0.7278
4.791 × exp(−0.1504/0.07756) = 0.6886
606.9 × exp(−0.5378/0.07756) = 0.5913
1 × exp(−0.0511/0.07756) = 0.5176
1 × exp(−0.0525/0.07756) = 0.508
The other 1237 orderings add 10.82.
Z = 18.17, so F = −kT ln Z = -0.2249 eV for the cell, or -5.62 meV/atom. The mean ΔE is 0.2774 eV, so S = ln Z + ⟨ΔE⟩/kT = 2.900 + 3.576 = 6.476 k for the cell, against ln 121821136479900 = 32.434 k for a random arrangement.

For F3 against temperature: the mean energy and the free energy of the arrangements (meV/atom above the lowest state, without vibrations), their entropy and heat capacity (k per atom), the lowest ordering's share, and the Warren–Cowley parameters of nearest shared sites (Ti-Fe, Ti-Ir, Ti-Pt, Fe-Lu, Fe-Ir, Fe-Pt, Lu-Ir, Lu-Pt, Ir-Pt), which are negative where unlike neighbours are commoner than by chance. Where the atoms' sizes differ much, that shell can miss the longer bonds, and since the parameters are normalised by the overall composition they can then pass their usual bounds. An ordering's symmetry copies count as arrangements here. A random arrangement's entropy is 0.811 k per atom.
100 K: E +2.7, F +2.4, S 0.031, C 0.015, lowest 49%, α 0.14 -0.98 0.25 0.88 -0.81 0.37 0.85 -1.14 0.88
200 K: E +2.8, F +2.1, S 0.042, C 0.018, lowest 33%, α 0.13 -0.97 0.25 0.89 -0.80 0.39 0.84 -1.14 0.86; 1.1% rests on samples worth 1 independent ones
300 K: E +3.0, F +1.7, S 0.051, C 0.026, lowest 26%, α 0.12 -0.96 0.25 0.89 -0.80 0.39 0.84 -1.14 0.86; 4.3% rests on samples worth 2 independent ones
450 K: E +3.5, F +1.0, S 0.065, C 0.048, lowest 19%, α 0.12 -0.95 0.24 0.89 -0.81 0.39 0.83 -1.13 0.86; 13% rests on samples worth 4 independent ones
600 K: E +4.4, F 0.0, S 0.084, C 0.094, lowest 14%, α 0.12 -0.93 0.23 0.89 -0.82 0.38 0.81 -1.11 0.87; 25% rests on samples worth 10 independent ones
750 K: E +6.1, F -1.3, S 0.115, C 0.191, lowest 9.2%, α 0.12 -0.91 0.21 0.88 -0.81 0.37 0.77 -1.07 0.88; 41% rests on samples worth 20 independent ones
900 K: E +9.5, F -3.0, S 0.162, C 0.340, lowest 5.5%, α 0.12 -0.86 0.17 0.87 -0.78 0.34 0.69 -1.01 0.89; 59% rests on samples worth 38 independent ones
1050 K: E +15.0, F -5.5, S 0.227, C 0.500, lowest 2.8%, α 0.14 -0.78 0.13 0.85 -0.71 0.27 0.58 -0.92 0.91; 76% rests on samples worth 45 independent ones
1200 K: E +22.0, F -8.9, S 0.299, C 0.549, lowest 1.2%, α 0.16 -0.68 0.08 0.83 -0.60 0.18 0.43 -0.81 0.92; 88% rests on samples worth 22 independent ones
1500 K: E +33.3, F -18.1, S 0.398, C 0.308, lowest 0.2%, α 0.21 -0.54 0.01 0.79 -0.36 0.01 0.19 -0.66 0.93; 98% rests on samples worth 6 independent ones
1800 K: E +39.1, F -29.0, S 0.439, C 0.175, lowest under 0.05%, α 0.23 -0.49 -0.01 0.77 -0.25 -0.08 0.10 -0.59 0.93; 100% rests on samples worth 4 independent ones

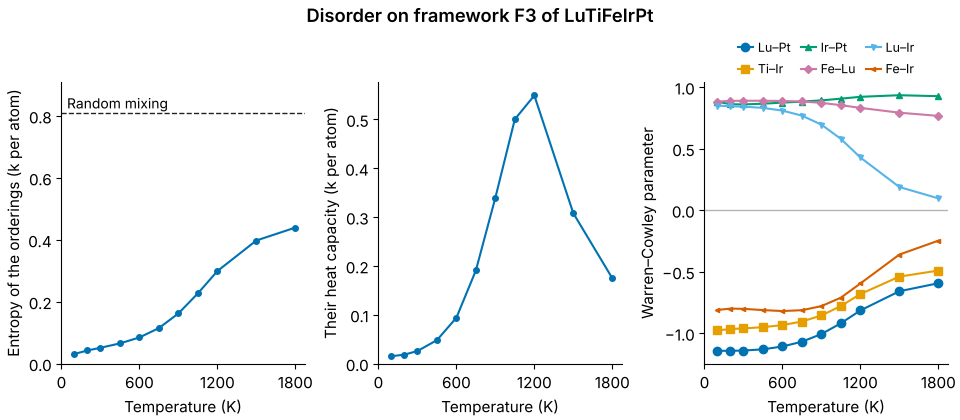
The orderings of framework F3 in equilibrium, without vibrations. Their entropy is 0.051 k per atom at 300 K and 0.162 at 900 K, against 0.811 for random mixing. A negative Warren–Cowley parameter means that unlike neighbours are commoner than by chance (the 6 largest of 9 pairs are shown).

The lowest ordering of F3:
Cm; a 24.924, b 4.267, c 13.773, α 90.0, β 114.6, γ 90.0
Lu 2a 0.814 0.500 0.400
Lu 2a 0.909 0.000 0.597
Lu 2a 0.792 0.500 0.632
Lu 2a 0.887 0.000 0.826
Lu 2a 0.789 0.500 0.880
Lu 2a 0.897 0.000 0.085
Lu 2a 0.806 0.500 0.145
Lu 2a 0.914 0.000 0.350
Ti 2a 0.698 0.000 0.304
Ti 2a 0.524 0.000 0.703
Ti 2a 0.678 0.000 0.528
Ti 2a 0.509 0.000 0.923
Ti 2a 0.505 0.000 0.156
Ti 2a 0.601 0.500 0.223
Ti 2a 0.692 0.000 0.065
Ti 2a 0.529 0.000 0.423
Fe 2a 0.537 0.500 0.573
Fe 2a 0.604 0.500 0.767
Fe 2a 0.671 0.500 0.676
Fe 2a 0.604 0.500 0.993
Fe 2a 0.686 0.500 0.943
Fe 2a 0.675 0.000 0.823
Fe 2a 0.604 0.500 0.478
Fe 2a 0.601 0.000 0.892
Ir 2a 0.689 0.500 0.412
Ir 2a 0.601 0.000 0.111
Ir 2a 0.514 0.500 0.813
Ir 2a 0.602 0.000 0.334
Ir 2a 0.509 0.500 0.041
Ir 2a 0.605 0.000 0.623
Ir 2a 0.694 0.500 0.182
Ir 2a 0.517 0.500 0.284
Pt 2a 0.949 0.500 0.503
Pt 2a 0.779 0.000 0.494
Pt 2a 0.922 0.500 0.735
Pt 2a 0.749 0.000 0.729
Pt 2a 0.916 0.500 0.969
Pt 2a 0.771 0.000 0.994
Pt 2a 0.931 0.500 0.237
Pt 2a 0.786 0.000 0.254
Lu has 13 to 15 neighbours at 2.78–3.80 Å (uncounted ones from 3.31); Ti has 10 to 13 neighbours at 2.50–3.49 Å (uncounted ones from 3.01); Fe has 6 to 13 neighbours at 2.40–3.37 Å (uncounted ones from 2.76); Ir has 6 to 10 neighbours at 2.55–3.25 Å (uncounted ones from 2.89, among them Pt); Pt has 7 or 9 neighbours at 2.53–3.14 Å (uncounted ones from 2.88, among them Ir).
Volume 16.65 Å³/atom. Energy +2.6 meV/atom.

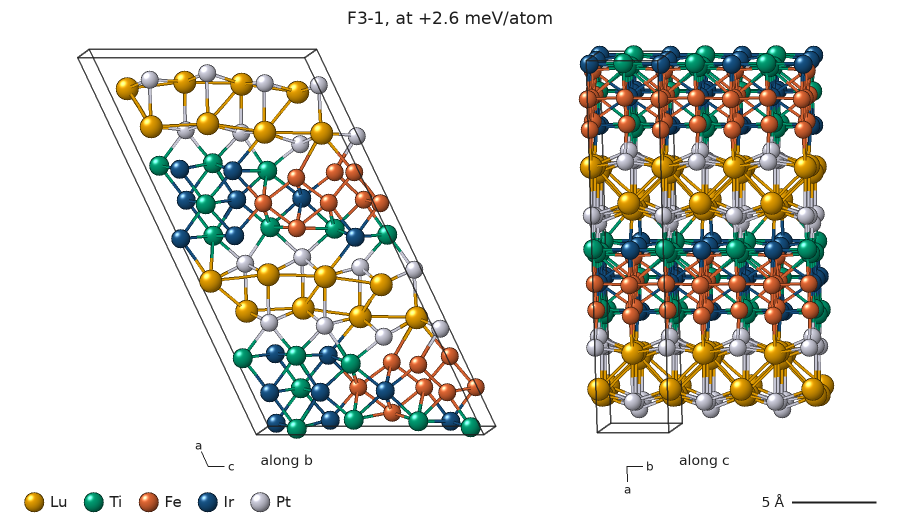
F3-1, at +2.6 meV/atom, seen along b (left) and along c (right), with its conventional cell outlined.

The special quasirandom structure of F3, relaxed:
Cm; a 24.192, b 4.192, c 15.003, α 90.0, β 116.4, γ 90.0
Lu 2a 0.783 0.500 0.673
Lu 2a 0.478 0.000 0.066
Lu 2a 0.108 0.000 0.177
Lu 2a 0.402 0.500 0.727
Lu 2a 0.219 0.500 0.151
Lu 2a 0.616 0.500 0.951
Lu 2a 0.803 0.500 0.907
Lu 2a 0.617 0.500 0.610
Ti 2a 0.471 0.000 0.299
Ti 2a 0.686 0.000 0.534
Ti 2a 0.590 0.500 0.376
Ti 2a 0.344 0.000 0.511
Ti 2a 0.196 0.500 0.350
Ti 2a 0.511 0.000 0.855
Ti 2a 0.508 0.000 0.562
Ti 2a 0.705 0.000 0.922
Fe 2a 0.485 0.500 0.426
Fe 2a 0.383 0.500 0.266
Fe 2a 0.253 0.000 0.323
Fe 2a 0.318 0.500 0.085
Fe 2a 0.596 0.000 0.762
Fe 2a 0.666 0.500 0.810
Fe 2a 0.698 0.000 0.744
Fe 2a 0.532 0.500 0.721
Ir 2a 0.708 0.500 0.457
Ir 2a 0.296 0.500 0.543
Ir 2a 0.315 0.500 0.364
Ir 2a 0.474 0.500 0.206
Ir 2a 0.460 0.000 0.674
Ir 2a 0.089 0.500 0.046
Ir 2a 0.244 0.000 0.027
Ir 2a 0.310 0.000 0.220
Pt 2a 0.569 0.000 0.465
Pt 2a 0.899 0.500 0.853
Pt 2a 0.570 0.000 0.263
Pt 2a 0.890 0.000 0.992
Pt 2a 0.491 0.500 0.941
Pt 2a 0.406 0.000 0.402
Pt 2a 0.425 0.500 0.539
Pt 2a 0.382 0.000 0.121
Lu has 9 to 15 neighbours at 2.69–3.83 Å (uncounted ones from 3.29); Ti has 9 to 12 neighbours at 2.42–3.35 Å (uncounted ones from 2.94); Fe has 9 to 13 neighbours at 2.46–3.55 Å (uncounted ones from 2.90); Ir has 6 to 13 neighbours at 2.42–3.03 Å (uncounted ones from 2.77); Pt has 6 to 12 neighbours at 2.51–3.41 Å (uncounted ones from 2.80).
Volume 17.03 Å³/atom. Energy +205.8 meV/atom.

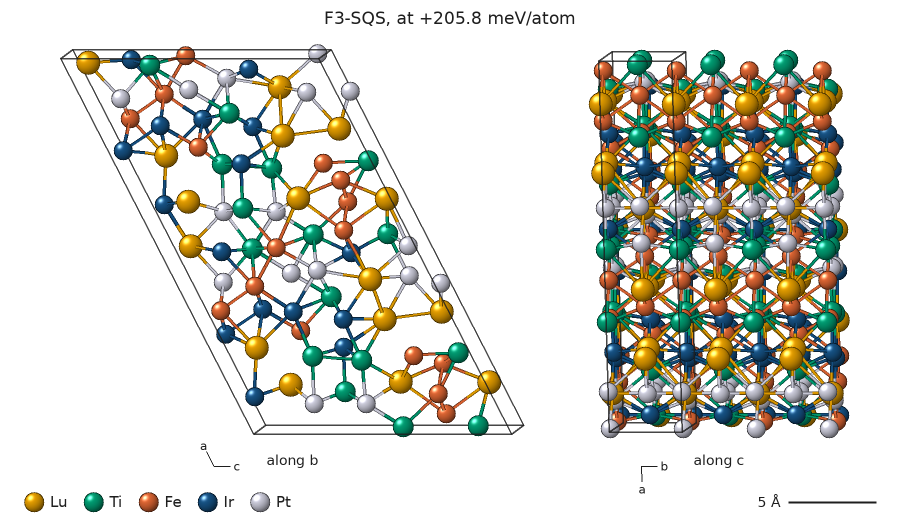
F3-SQS, at +205.8 meV/atom, seen along b (left) and along c (right), with its conventional cell outlined.

## Competing phases

193 phases of these elements were relaxed in the same potential. They are known or predicted structures, some with an element swapped. The lowest mixture of them with the composition LuTiFeIrPt, by shares of the atoms, with formation energies in eV per atom:
0.4000 of LuPt (Pnma), -1.2553
0.4000 of TiIr (Cmmm), -0.8602
0.2000 of Fe (Im-3m), 0.0000
The mixture's formation energy is -0.8462 and that of the lowest state of LuTiFeIrPt is -0.7242 eV per atom, so the crystal lies 122.0 meV/atom above the mixture at 0 K, without zero-point energy. At 0 K in this potential, LuTiFeIrPt is unstable against decomposition into LuPt, TiIr and Fe. A competing phase that the list lacks would raise that height.

Other phases, with the space group that each started in, its formation energy in eV per atom and its height in meV per atom above that mixture's plane, which isn't unique, as the mixture has fewer phases than elements:
Ti3Ir4 (P-1) -0.830, 0
Lu2TiIr3 (P63/mmc) -0.934, 0
Lu2FeIr3 (R-3m) -0.752, +4
Ti5FeIr6 (Immm) -0.765, +6
LuPt (Cmcm) -1.248, +7
Fe15Ir (Pm-3m) -0.032, +9
Ti3Ir5 (Cmmm) -0.796, +11
TiIr (P4/mmm) -0.849, +12
Ti3Ir5 (Pbam) -0.793, +14
Fe7Ir (Im-3m) -0.059, +23
LuPt (Pm-3m) -1.231, +24
Fe8Ir (I4/mmm) -0.048, +24
TiIr2 (Cmmm) -0.766, +24
LuTi2Ir3 (P4/mmm) -0.865, +32
Lu2IrPt (P4/mmm) -1.080, +33
Fe5Ir (Cmmm) -0.073, +36
TiIr (Pmma) -0.823, +37
Lu3Ir2Pt (P4/mmm) -1.028, +38
LuTiIr2 (P4/mmm) -0.873, +42
Lu5Ir4Pt (P4/mmm) -0.985, +42
TiIr (Cmcm) -0.818, +42
Lu2IrPt (Fm-3m) -1.069, +44
TiIr3 (Pm-3m) -0.711, +44
LuIr2 (P63/mmc) -0.820, +44
Fe13Ir3 (P4/mmm) -0.076, +46
Fe4Ir (I4/m) -0.084, +46
LuIr (Pm-3m) -0.923, +47
LuIr2 (Fd-3m) -0.816, +48
Lu3Pt4 (R-3) -1.195, +55
TiIr2 (C2/m) -0.727, +63
Ti2FeIr (Fm-3m) -0.632, +66
Fe8Pt (I4/mmm) -0.066, +70
Fe3Ir (P4/mmm) -0.090, +73
Fe3Ir (Fm-3m) -0.086, +76
Ti2Ir5Pt (Pbam) -0.743, +83
Lu5Pt4 (Pnma) -1.167, +92
TiFe5 (Cmmm) -0.085, +93
Lu3Pt5 (Cmcm) -1.149, +97
TiIr3 (P63/mmc) -0.656, +99
Fe5Pt (Cmmm) -0.104, +99
LuFe12 (I4/mmm) 0.006, +105
Ti4Ir3 (R-3) -0.772, +118
Lu3Fe29 (C2/m) -0.001, +120
TiFe2 (Fd-3m) -0.234, +123
Fe4Pt (I4/m) -0.120, +124
TiFe2 (P63/mmc) -0.229, +128
Lu2Fe17 (P63/mmc) -0.007, +129
Lu2Fe17 (R-3m) -0.006, +130
TiFe2 (P63/mmc) -0.223, +134
TiFe3 (Fm-3m) -0.134, +134
Fe13Pt3 (Amm2) -0.092, +136
Fe (Fm-3m) 0.136, +136
Fe2Ir (Cmcm) -0.077, +140
Ti6Fe5Ir (Immm) -0.429, +160
Fe3Pt (Pm-3n) -0.141, +164
Fe3Pt (P4/mmm) -0.128, +177
Fe3Pt (Pm-3m) -0.128, +177
Lu3Pt2 (R-3) -1.080, +182
Ti5Ir3 (P4/mmm) -0.728, +185
Lu6Fe23 (Fm-3m) -0.081, +186
TiFePt2 (I4/mmm) -0.691, +186
Fe3Pt (I4/mmm) -0.119, +186
TiFePt2 (P4/mmm) -0.690, +187
LuFe5 (P6/mmm) -0.026, +190
Lu5Ir4 (Pnma) -0.806, +201
TiFe (Pm-3m) -0.324, +211
LuTi2Pt5 (I4/mmm) -0.979, +213
LuPt3 (Pm-3m) -1.025, +213
Ti3Fe4 (R-3) -0.244, +215
Lu5Ir3 (P4/ncc) -0.832, +219
Lu2Fe7 (R-3m) -0.068, +219
TiPt (P21/m) -0.922, +223
TiPt (Pmma) -0.921, +224
Lu3Ir2 (R-3) -0.809, +226
Fe9Ir7 (Pm-3m) -0.058, +226
Fe2Pt (I41/amd) -0.178, +229
LuFe3 (R-3m) -0.088, +234
LuFe3 (P63/mmc) -0.087, +235
Ti2Ir (I4/mmm) -0.695, +235
LuTiIr (Pnma) -0.766, +238
Lu3TiPt12 (P4/mmm) -0.985, +239
Ti3Pt5 (Ibam) -0.924, +239
Ti5Ir3 (P63/mcm) -0.672, +241
Ti5Fe7 (P-3m1) -0.202, +244
LuIr3 (P63/mmc) -0.566, +244
Lu5Ir3 (P63/mcm) -0.805, +246
Lu5Pt3 (P63/mcm) -1.017, +247
Lu2TiPt9 (P4/mmm) -0.972, +247
LuIr3 (R-3m) -0.559, +251
Ti2Pt3 (Cmcm) -0.907, +253
TiPt (Cmcm) -0.892, +253
Fe5Pt3 (Cmmm) -0.201, +256
LuTiPt6 (P4/mmm) -0.945, +265
Lu3TiFe8 (R3m) -0.145, +267
FeIr (R-3m) -0.058, +267
Ti2Pt3 (I4/mmm) -0.888, +272
TiIr5 (Cmmm) -0.445, +275
Fe3Pt2 (P4/mmm) -0.212, +276
LuTi2Pt9 (P4/mmm) -0.913, +288
FeIr (Pm-3m) -0.034, +291
Ti3Pt4 (R-3) -0.864, +291
Ti3Pt5 (P4/mmm) -0.869, +295
Ti7Pt10 (Cmce) -0.859, +299
LuFe2 (Fd-3m) -0.129, +302
Ti2Ir (Fd-3m) -0.627, +303
Lu2Pt (Pnma) -0.962, +305
LuFe2 (P63/mmc) -0.121, +309
LuTiPt (Pnma) -0.882, +311
Ti3Pt7 (C2/m) -0.862, +312
TiPt2 (Immm) -0.857, +313
LuFe2 (P63/mmc) -0.113, +317
Lu2Ir (Pnma) -0.757, +321
FePt (P4/mmm) -0.284, +325
TiIr7 (Fm-3m) -0.360, +342
Fe5Pt4 (I4/mmm) -0.199, +343
TiPt3 (P-3m1) -0.838, +344
TiPt3 (Pm-3m) -0.836, +346
TiPt3 (P63/mmc) -0.836, +346
Ti5Pt3 (P-4m2) -0.778, +349
Ti5Pt3 (P63/mcm) -0.770, +357
TiPt3 (P63/mmc) -0.822, +360
TiPt2 (I4/mmm) -0.802, +368
FeIr2 (C2/m) -0.057, +377
Fe3Ir8 (C2/m) -0.071, +402
Ti3Fe2 (P4/mmm) -0.239, +403
FeIr3 (I4/mmm) -0.078, +410
Ti3FePt12 (P4/mmm) -0.695, +421
Ti3Ir (Pm-3n) -0.542, +424
FeIr3 (Pm-3m) -0.063, +424
FeIr3 (P63/mmc) -0.061, +426
Ti2Pt (I4/mmm) -0.687, +433
Ti2Pt (Fd-3m) -0.686, +435
Lu5Ir2 (C2/c) -0.670, +438
Lu7Ir3 (P63mc) -0.660, +439
Lu7Pt3 (P63mc) -0.824, +446
Ti2FePt9 (P4/mmm) -0.646, +447
Ti6IrPt (Pm-3) -0.583, +454
FeIr4 (I4/m) -0.060, +460
Ti5Fe3 (P4/mmm) -0.204, +465
LuIr7 (Fm-3m) -0.261, +469
Ti3Pt (Pm-3n) -0.623, +485
Fe3Ir13 (Amm2) -0.041, +487
FeIr5 (Cmmm) -0.042, +500
TiFePt6 (P4/mmm) -0.548, +501
Fe3Pt5 (Cmmm) -0.259, +503
TiPt4 (P4/mmm) -0.686, +503
FeIr7 (Fm-3m) -0.045, +523
TiFe (Cmcm) -0.003, +532
Ti2Fe (Cmcm) -0.178, +536
Lu3Ir (Pnma) -0.594, +537
Ti2Fe (Fd-3m) -0.157, +557
FeIr8 (I4/mmm) -0.020, +558
Lu3Pt (Pnma) -0.702, +571
FePt2 (I4/mmm) -0.238, +575
LuPt5 (Cmmm) -0.652, +579
TiPt5 (Cmmm) -0.591, +604
Fe3Pt7 (C2/m) -0.208, +646
Ir (Fm-3m) 0.000, +650
FePt3 (Pm-3m) -0.239, +676
Ti3Fe (Immm) -0.121, +682
Ir (P63/mmc) 0.065, +715
FePt3 (I4/mmm) -0.197, +717
LuPt7 (Fm-3m) -0.484, +744
TiPt7 (I4/mmm) -0.449, +752
Ti4Fe (I4/m) -0.092, +764
FePt3 (R-3m) -0.134, +780
TiPt8 (I4/mmm) -0.422, +780
LuPt8 (I4/mmm) -0.433, +795
FePt4 (I4/m) -0.152, +823
FePt5 (Cmmm) -0.167, +850
FePt4 (R-3m) -0.103, +873
FePt8 (I4/mmm) -0.119, +965
Ir2Pt3 (R-3m) 0.013, +1004
Ti (P63/mmc) 0.000, +1070
Ti (P6/mmm) 0.010, +1080
IrPt3 (P4/nmm) 0.008, +1085
Ti (Fm-3m) 0.056, +1126
IrPt4 (R-3m) 0.024, +1129
Pt (Fm-3m) 0.000, +1220
Ir (Pmma) 0.615, +1265
Pt (P63/mmc) 0.059, +1278
Lu (P63/mmc) 0.000, +1291
Lu (R-3m) 0.017, +1308
Pt (Im-3m) 0.106, +1325
Lu (Im-3m) 0.122, +1414

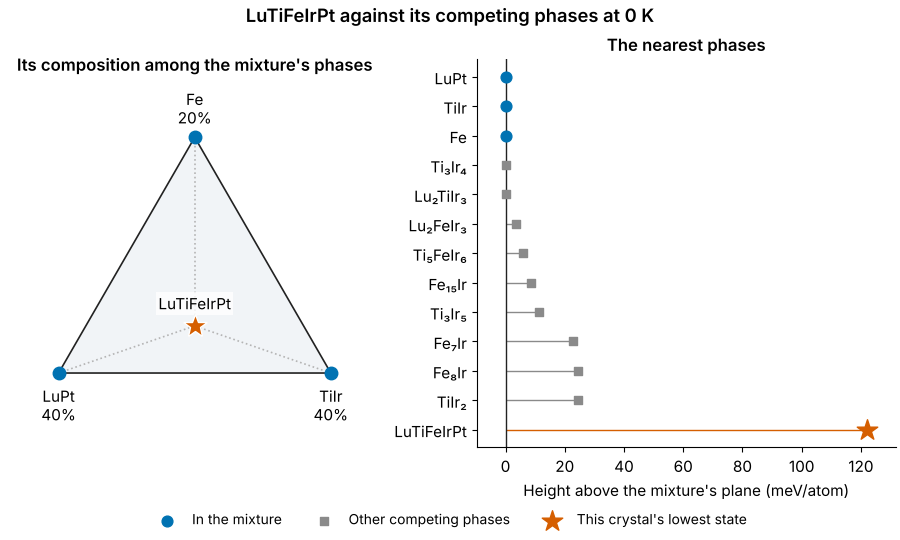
At 0 K the lowest state of LuTiFeIrPt lies 122.0 meV/atom above the lowest mixture of the competing phases that were tried, which by shares of the atoms is 40% LuPt, 40% TiIr and 20% Fe. On the right, the lowest form of each nearby phase is set against a plane through the mixture's energies. With fewer phases than elements that plane isn't unique, so the other phases' heights depend on its choice.

## The polymorphs against temperature

A polymorph is one ordered structure, or one framework with all its orderings, and states of nearly the same structure count as one. Its free energy is its static energy, with the free energy of its own orderings if it has any, plus harmonic vibrations, which for a framework are interpolated between those of up to three orderings. The symmetry copies of a framework's lowest ordering don't count as entropy in it. Polymorphs don't mix: at each temperature the crystal takes the one of lowest free energy. The harmonic estimate flatters floppy frameworks, above all when hot, and knows nothing of melting. Orderings are worked out for only a few frameworks at most, so any other polymorph has no entropy of mixing, and its free energy is an upper bound.

The polymorphs in order of free energy at 300 K, with the space group (at a tolerance of its own, so it can differ from the other tables') and the volume in Å³/atom of the lowest state, and the energy in meV per atom above the products: static, and then the free energy at 100, 300, 600 and 900 K:
F3, Immm, 16.36: +122.0; +121.4, +120.5, +116.2, +109.7 (orderings of one framework, which takes in F1)
F2, P-1, 16.23: +131.5; +130.2, +126.6, +119.9, +111.6 (orderings of one framework)
S310, Cm, 16.42: +148.1; +146.0, +144.1, +140.6, +136.9 (vibrations borrowed from the most alike state)

Would LuTiFeIrPt split into other compounds? At each temperature in K, its lowest polymorph, that polymorph's free energy in meV per atom above the products', so that it splits where this is positive, and the reaction:
0 (static): S1, +122.0; LuTiFeIrPt → LuPt + TiIr + Fe
100: F3, +121.4; LuTiFeIrPt → LuPt + Fe + TiIr
200: F3, +121.2; LuTiFeIrPt → LuPt + Fe + TiIr
300: F3, +120.5; LuTiFeIrPt → LuPt + Fe + TiIr
450: F3, +118.4; LuTiFeIrPt → LuPt + Fe + TiIr
600: F3, +116.2; LuTiFeIrPt → LuPt + Fe + TiIr
750: F3, +113.3; LuTiFeIrPt → LuPt + Fe + TiIr
900: F3, +109.7; LuTiFeIrPt → LuPt + Fe + TiIr

In this potential, at 100, 200, 300, 450, 600, 750 and 900 K LuTiFeIrPt is unstable, and would split into Fe, LuPt and TiIr. The products are the lowest mixture of the competing phases at each temperature, as ordered harmonic solids or ideal gases at 1 bar. There are no liquids, so a temperature at which a gas appears is rough. They form no solid solutions, which flatters a hot crystal. Nothing here says how fast it would split.

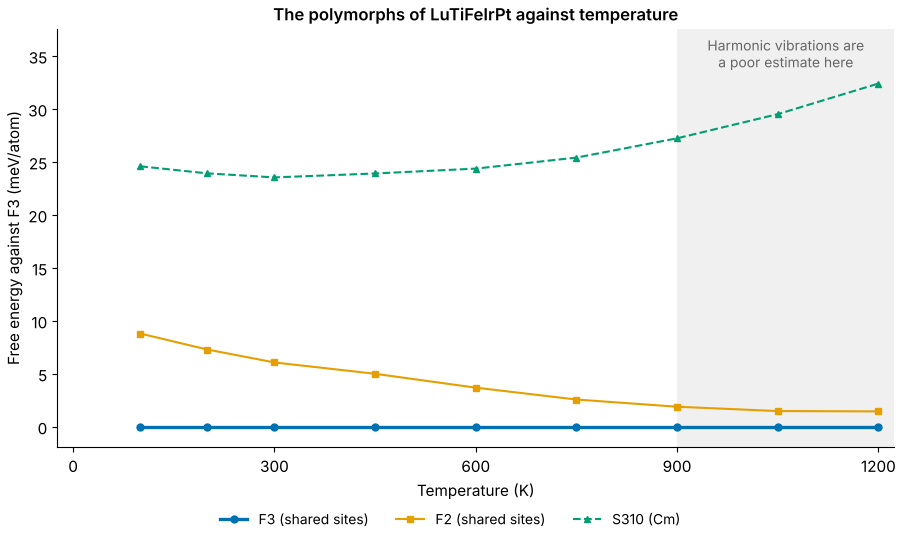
The free energies of the 3 polymorphs that come nearest to the lowest at some temperature up to 900 K, each with harmonic vibrations and any orderings of its own. The lowest is F3 from 100 to 900 K. The next is F2 at 300 K, 6.1 meV/atom higher, and F2 at 900 K, 1.9 meV/atom higher. Dashed lines are rough: S310 has a like state's vibrations.

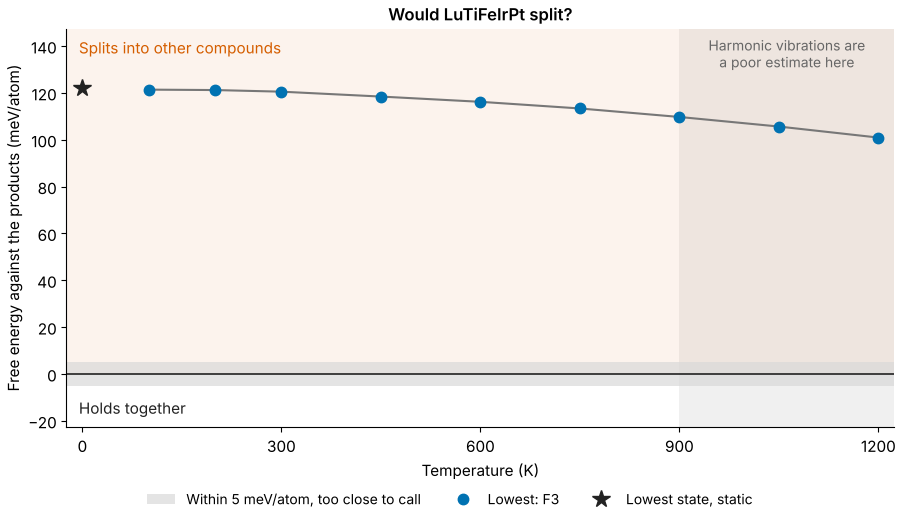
The free energy of the lowest polymorph against the lowest products at each temperature, in the learned potential with harmonic vibrations on both sides. It lies at +120.5 meV/atom at 300 K and +109.7 at 900 K. The products are Fe, LuPt and TiIr at 300 K, and the same at 900 K. They form no solid solutions, and nothing is allowed to melt.
